# Photoelasticity: MgAlAt5, polymorph S5

The nominal charges in MgAlAt5 are Mg +2, Al +3 and At -1.

The modes are from r²SCAN+rVV10, and the response to a field from r²SCAN, in our DFT code.

A strain changes the refractive indices. The photoelastic tensor p is the slope of the inverse of ε∞ against the strain.

The relaxed cell was strained in each of the six ways, in both senses, with the atoms held at their fractional places. The stress in GPa, positive in tension, and the forces in eV/Å are from r²SCAN+rVV10 on a mesh of 5×4×2 k-points. ε∞ is from r²SCAN on a mesh of 4×3×2. That was only the starting mesh: at a gap of 1.82 eV our DFT code was left to choose the final one, which needn't settle ε∞ itself, and a finer start needn't end on a finer mesh. Shears are engineering strains, and tensors are listed as xx, yy, zz, yz, xz and xy. Our DFT code returned:

```
strain xx +1%
stress 0.4510 0.1821 0.1209 0.0010 -0.0221 0.0002
ε∞ 4.782302 4.658405 4.445683 -0.000627 0.006061 0.000691
Mg1 0.00000 0.00000 0.00000
Mg2 0.00000 0.00000 0.00000
Mg3 0.00051 -0.00078 0.00056
Mg4 -0.00051 0.00078 -0.00056
Al1 0.02667 -0.00028 -0.05451
Al2 -0.02667 0.00028 0.05451
Al3 0.02659 0.00009 -0.05468
Al4 -0.02659 -0.00009 0.05468
At1 0.00476 -0.00301 0.00049
At2 0.02776 -0.03058 0.01766
At3 0.00013 -0.00016 0.03140
At4 -0.00063 -0.00023 0.03090
At5 -0.02776 0.03058 -0.01766
At6 0.00063 0.00023 -0.03090
At7 -0.00476 0.00301 -0.00049
At8 -0.06468 0.01566 0.03693
At9 -0.02776 -0.03056 -0.01754
At10 -0.00013 0.00016 -0.03140
At11 0.00489 0.00317 0.00087
At12 -0.06480 -0.01546 0.03690
At13 0.00164 -0.00007 0.03181
At14 0.00099 0.00050 0.03133
At15 0.06480 0.01546 -0.03690
At16 -0.00099 -0.00050 -0.03133
At17 -0.00489 -0.00317 -0.00087
At18 0.02776 0.03056 0.01754
At19 0.06468 -0.01566 -0.03693
At20 -0.00164 0.00007 -0.03181

strain xx -1%
stress -0.4919 -0.1809 -0.1279 0.0010 0.0217 0.0002
ε∞ 4.837837 4.707896 4.488059 -0.000580 0.010072 0.000633
Mg1 0.00000 0.00000 0.00000
Mg2 0.00000 0.00000 0.00000
Mg3 -0.00109 0.00040 -0.00022
Mg4 0.00109 -0.00040 0.00022
Al1 -0.03356 -0.00118 0.05795
Al2 0.03356 0.00118 -0.05795
Al3 -0.03355 0.00136 0.05802
Al4 0.03355 -0.00136 -0.05802
At1 -0.00504 0.00383 -0.00149
At2 -0.02804 0.03145 -0.01723
At3 -0.00210 -0.00051 -0.03310
At4 -0.00160 0.00021 -0.03247
At5 0.02804 -0.03145 0.01723
At6 0.00160 -0.00021 0.03247
At7 0.00504 -0.00383 0.00149
At8 0.07192 -0.01471 -0.03919
At9 0.02815 0.03166 0.01765
At10 0.00210 0.00051 0.03310
At11 -0.00489 -0.00364 -0.00109
At12 0.07188 0.01469 -0.03905
At13 -0.00382 0.00018 -0.03365
At14 -0.00330 0.00000 -0.03303
At15 -0.07188 -0.01469 0.03905
At16 0.00330 0.00000 0.03303
At17 0.00489 0.00364 0.00109
At18 -0.02815 -0.03166 -0.01765
At19 -0.07192 0.01471 0.03919
At20 0.00382 -0.00018 0.03365

strain yy +1%
stress 0.1755 0.4941 0.1423 0.0009 0.0419 0.0003
ε∞ 4.787358 4.658409 4.446342 -0.000546 0.009488 0.000731
Mg1 0.00000 0.00000 0.00000
Mg2 0.00000 0.00000 0.00000
Mg3 0.00067 -0.00124 -0.00117
Mg4 -0.00067 0.00124 0.00117
Al1 -0.05206 0.04477 -0.08063
Al2 0.05206 -0.04477 0.08063
Al3 -0.05217 -0.04474 -0.08072
Al4 0.05217 0.04474 0.08072
At1 -0.00606 -0.00140 -0.00081
At2 0.04992 -0.11485 0.05229
At3 0.00097 0.00164 0.03110
At4 0.00072 -0.00141 0.03184
At5 -0.04992 0.11485 -0.05229
At6 -0.00072 0.00141 -0.03184
At7 0.00606 0.00140 0.00081
At8 0.01211 0.07146 0.02894
At9 -0.04992 -0.11472 -0.05192
At10 -0.00097 -0.00164 -0.03110
At11 -0.00593 0.00149 -0.00044
At12 0.01203 -0.07140 0.02910
At13 0.00235 0.00075 0.02926
At14 0.00215 -0.00089 0.03001
At15 -0.01203 0.07140 -0.02910
At16 -0.00215 0.00089 -0.03001
At17 0.00593 -0.00149 0.00044
At18 0.04992 0.11472 0.05192
At19 -0.01211 -0.07146 -0.02894
At20 -0.00235 -0.00075 -0.02926

strain yy -1%
stress -0.1873 -0.5213 -0.1511 0.0011 -0.0448 0.0001
ε∞ 4.832035 4.708619 4.487248 -0.000555 0.006938 0.000729
Mg1 0.00000 0.00000 0.00000
Mg2 0.00000 0.00000 0.00000
Mg3 -0.00123 0.00093 0.00163
Mg4 0.00123 -0.00093 -0.00163
Al1 0.05895 -0.04771 0.08625
Al2 -0.05895 0.04771 -0.08625
Al3 0.05898 0.04765 0.08624
Al4 -0.05898 -0.04765 -0.08624
At1 0.00560 0.00163 -0.00012
At2 -0.05375 0.12123 -0.05546
At3 0.00077 -0.00240 -0.03278
At4 0.00078 0.00140 -0.03347
At5 0.05375 -0.12123 0.05546
At6 -0.00078 -0.00140 0.03347
At7 -0.00560 -0.00163 0.00012
At8 -0.01527 -0.07551 -0.02984
At9 0.05386 0.12135 0.05562
At10 -0.00077 0.00240 0.03278
At11 0.00572 -0.00138 0.00029
At12 -0.01534 0.07567 -0.02991
At13 -0.00088 -0.00072 -0.03096
At14 -0.00076 0.00150 -0.03165
At15 0.01534 -0.07567 0.02991
At16 0.00076 -0.00150 0.03165
At17 -0.00572 0.00138 -0.00029
At18 -0.05386 -0.12135 -0.05562
At19 0.01527 0.07551 0.02984
At20 0.00088 0.00072 0.03096

strain zz +1%
stress 0.1179 0.1482 0.6652 0.0011 0.0143 0.0003
ε∞ 4.789946 4.661942 4.430671 -0.000591 0.009128 0.000740
Mg1 0.00000 0.00000 0.00000
Mg2 0.00000 0.00000 0.00000
Mg3 0.00025 -0.00119 -0.00007
Mg4 -0.00025 0.00119 0.00007
Al1 0.00311 0.00270 0.17607
Al2 -0.00311 -0.00270 -0.17607
Al3 0.00310 -0.00233 0.17597
Al4 -0.00310 0.00233 -0.17597
At1 -0.00728 0.01428 -0.23873
At2 0.01584 -0.03142 0.02975
At3 0.00107 -0.00160 0.06666
At4 0.00055 0.00123 0.06625
At5 -0.01584 0.03142 -0.02975
At6 -0.00055 -0.00123 -0.06625
At7 0.00728 -0.01428 0.23873
At8 -0.01158 0.01960 0.04281
At9 -0.01593 -0.03112 -0.02944
At10 -0.00107 0.00160 -0.06666
At11 -0.00719 -0.01436 -0.23832
At12 -0.01185 -0.01929 0.04290
At13 0.00110 -0.00057 0.06852
At14 0.00065 0.00106 0.06813
At15 0.01185 0.01929 -0.04290
At16 -0.00065 -0.00106 -0.06813
At17 0.00719 0.01436 0.23832
At18 0.01593 0.03112 0.02944
At19 0.01158 -0.01960 -0.04281
At20 -0.00110 0.00057 -0.06852

strain zz -1%
stress -0.1309 -0.1452 -0.7159 0.0008 -0.0169 0.0002
ε∞ 4.829583 4.703871 4.503768 -0.000561 0.007162 0.000718
Mg1 0.00000 0.00000 0.00000
Mg2 0.00000 0.00000 0.00000
Mg3 -0.00090 0.00086 0.00050
Mg4 0.00090 -0.00086 -0.00050
Al1 -0.00319 -0.00302 -0.19953
Al2 0.00319 0.00302 0.19953
Al3 -0.00326 0.00258 -0.19952
Al4 0.00326 -0.00258 0.19952
At1 0.00780 -0.01569 0.26109
At2 -0.01635 0.03213 -0.02949
At3 -0.00086 0.00108 -0.06770
At4 -0.00060 -0.00139 -0.06715
At5 0.01635 -0.03213 0.02949
At6 0.00060 0.00139 0.06715
At7 -0.00780 0.01569 -0.26109
At8 0.01114 -0.01913 -0.04190
At9 0.01655 0.03203 0.02974
At10 0.00086 -0.00108 0.06770
At11 0.00800 0.01615 0.26143
At12 0.01126 0.01903 -0.04188
At13 -0.00106 0.00072 -0.07003
At14 -0.00074 -0.00061 -0.06946
At15 -0.01126 -0.01903 0.04188
At16 0.00074 0.00061 0.06946
At17 -0.00800 -0.01615 -0.26143
At18 -0.01655 -0.03203 -0.02974
At19 -0.01114 0.01913 0.04190
At20 0.00106 -0.00072 0.07003

strain yz +2%
stress -0.0069 -0.0051 -0.0129 0.2878 -0.0017 0.0883
ε∞ 4.809573 4.682880 4.467900 0.001339 0.007972 0.003443
Mg1 0.00000 0.00000 0.00000
Mg2 0.00000 0.00000 0.00000
Mg3 -0.00027 0.00054 -0.00225
Mg4 0.00027 -0.00054 0.00225
Al1 0.01788 -0.14524 0.01375
Al2 -0.01788 0.14524 -0.01375
Al3 -0.00985 -0.14014 -0.00796
Al4 0.00985 0.14014 0.00796
At1 0.00363 -0.02016 0.02466
At2 -0.05397 0.10541 -0.07017
At3 -0.00041 0.04643 -0.00531
At4 -0.00104 0.04713 -0.00216
At5 0.05397 -0.10541 0.07017
At6 0.00104 -0.04713 0.00216
At7 -0.00363 0.02016 -0.02466
At8 0.01276 0.05918 0.04532
At9 -0.04755 -0.09742 -0.06626
At10 0.00041 -0.04643 0.00531
At11 -0.00354 -0.02074 -0.02652
At12 -0.01840 0.06290 -0.04591
At13 0.00229 0.04554 -0.00439
At14 0.00004 0.04605 -0.00225
At15 0.01840 -0.06290 0.04591
At16 -0.00004 -0.04605 0.00225
At17 0.00354 0.02074 0.02652
At18 0.04755 0.09742 0.06626
At19 -0.01276 -0.05918 -0.04532
At20 -0.00229 -0.04554 0.00439

strain yz -2%
stress -0.0069 -0.0048 -0.0131 -0.2859 -0.0018 -0.0878
ε∞ 4.809480 4.682906 4.467925 -0.002606 0.008300 -0.002213
Mg1 0.00000 0.00000 0.00000
Mg2 0.00000 0.00000 0.00000
Mg3 -0.00047 -0.00093 0.00294
Mg4 0.00047 0.00093 -0.00294
Al1 -0.01001 0.14011 -0.00875
Al2 0.01001 -0.14011 0.00875
Al3 0.01765 0.14520 0.01286
Al4 -0.01765 -0.14520 -0.01286
At1 -0.00364 0.02083 -0.02638
At2 0.04745 -0.09779 0.06694
At3 0.00104 -0.04699 -0.00199
At4 0.00148 -0.04717 -0.00498
At5 -0.04745 0.09779 -0.06694
At6 -0.00148 0.04717 0.00498
At7 0.00364 -0.02083 0.02638
At8 -0.01791 -0.06255 -0.04629
At9 0.05417 0.10524 0.07001
At10 -0.00104 0.04699 0.00199
At11 0.00379 0.02040 0.02559
At12 0.01309 -0.05928 0.04502
At13 -0.00181 -0.04536 -0.00275
At14 0.00040 -0.04573 -0.00472
At15 -0.01309 0.05928 -0.04502
At16 -0.00040 0.04573 0.00472
At17 -0.00379 -0.02040 -0.02559
At18 -0.05417 -0.10524 -0.07001
At19 0.01791 0.06255 0.04629
At20 0.00181 0.04536 0.00275

strain xz +2%
stress -0.0549 0.0884 0.0186 0.0011 0.2439 0.0002
ε∞ 4.810228 4.690262 4.472301 -0.000628 0.013320 0.000698
Mg1 0.00000 0.00000 0.00000
Mg2 0.00000 0.00000 0.00000
Mg3 0.00093 -0.00078 0.00294
Mg4 -0.00093 0.00078 -0.00294
Al1 -0.08517 0.03910 0.00970
Al2 0.08517 -0.03910 -0.00970
Al3 -0.08546 -0.03910 0.00985
Al4 0.08546 0.03910 -0.00985
At1 -0.01873 -0.00070 -0.01672
At2 0.03093 -0.05540 0.03608
At3 0.04960 -0.00017 -0.00305
At4 0.04817 -0.00004 -0.00213
At5 -0.03093 0.05540 -0.03608
At6 -0.04817 0.00004 0.00213
At7 0.01873 0.00070 0.01672
At8 0.07586 0.01464 -0.02969
At9 -0.03119 -0.05551 -0.03601
At10 -0.04960 0.00017 0.00305
At11 -0.01861 0.00088 -0.01640
At12 0.07568 -0.01489 -0.03001
At13 0.05065 -0.00037 -0.00260
At14 0.04927 0.00050 -0.00171
At15 -0.07568 0.01489 0.03001
At16 -0.04927 -0.00050 0.00171
At17 0.01861 -0.00088 0.01640
At18 0.03119 0.05551 0.03601
At19 -0.07586 -0.01464 0.02969
At20 -0.05065 0.00037 0.00260

strain xz -2%
stress 0.0321 -0.0849 -0.0435 0.0010 -0.2431 0.0003
ε∞ 4.809101 4.675286 4.463493 -0.000472 0.002929 0.000745
Mg1 0.00000 0.00000 0.00000
Mg2 0.00000 0.00000 0.00000
Mg3 -0.00176 0.00046 -0.00262
Mg4 0.00176 -0.00046 0.00262
Al1 0.08070 -0.04189 -0.00598
Al2 -0.08070 0.04189 0.00598
Al3 0.08091 0.04186 -0.00622
Al4 -0.08091 -0.04186 0.00622
At1 0.01762 0.00096 0.01488
At2 -0.02968 0.05764 -0.03692
At3 -0.05007 -0.00038 -0.00427
At4 -0.04893 0.00003 -0.00502
At5 0.02968 -0.05764 0.03692
At6 0.04893 -0.00003 0.00502
At7 -0.01762 -0.00096 -0.01488
At8 -0.06872 -0.01465 0.02766
At9 0.03004 0.05797 0.03739
At10 0.05007 0.00038 0.00427
At11 0.01778 -0.00079 0.01535
At12 -0.06869 0.01508 0.02808
At13 -0.05145 0.00034 -0.00508
At14 -0.05024 0.00000 -0.00579
At15 0.06869 -0.01508 -0.02808
At16 0.05024 0.00000 0.00579
At17 -0.01778 0.00079 -0.01535
At18 -0.03004 -0.05797 -0.03739
At19 0.06872 0.01465 -0.02766
At20 0.05145 -0.00034 0.00508

strain xy +2%
stress -0.0195 -0.0025 -0.0025 0.0891 -0.0009 0.3350
ε∞ 4.810895 4.683008 4.466781 0.003559 0.008131 -0.005614
Mg1 0.00000 0.00000 0.00000
Mg2 0.00000 0.00000 0.00000
Mg3 -0.00210 0.00186 0.00180
Mg4 0.00210 -0.00186 -0.00180
Al1 0.00405 -0.11871 0.03618
Al2 -0.00405 0.11871 -0.03618
Al3 0.00157 -0.11538 -0.03057
Al4 -0.00157 0.11538 0.03057
At1 -0.00587 -0.01165 -0.00360
At2 -0.06856 0.11025 -0.05450
At3 0.00189 -0.00059 -0.00243
At4 -0.00075 -0.00130 0.00008
At5 0.06856 -0.11025 0.05450
At6 0.00075 0.00130 -0.00008
At7 0.00587 0.01165 0.00360
At8 0.03194 0.02684 0.01706
At9 -0.06487 -0.10375 -0.05063
At10 -0.00189 0.00059 0.00243
At11 0.00567 -0.01173 0.00287
At12 -0.03421 0.02991 -0.01766
At13 0.00118 0.00253 -0.00088
At14 0.00050 0.00164 -0.00030
At15 0.03421 -0.02991 0.01766
At16 -0.00050 -0.00164 0.00030
At17 -0.00567 0.01173 -0.00287
At18 0.06487 0.10375 0.05063
At19 -0.03194 -0.02684 -0.01706
At20 -0.00118 -0.00253 0.00088

strain xy -2%
stress -0.0196 -0.0027 -0.0027 -0.0871 -0.0009 -0.3346
ε∞ 4.810949 4.682983 4.466906 -0.004780 0.008195 0.006958
Mg1 0.00000 0.00000 0.00000
Mg2 0.00000 0.00000 0.00000
Mg3 0.00152 -0.00214 -0.00140
Mg4 -0.00152 0.00214 0.00140
Al1 0.00186 0.11513 -0.03058
Al2 -0.00186 -0.11513 0.03058
Al3 0.00427 0.11896 0.03608
Al4 -0.00427 -0.11896 -0.03608
At1 0.00559 0.01193 0.00248
At2 0.06469 -0.10373 0.05074
At3 -0.00029 -0.00006 0.00072
At4 0.00210 0.00130 -0.00176
At5 -0.06469 0.10373 -0.05074
At6 -0.00210 -0.00130 0.00176
At7 -0.00559 -0.01193 -0.00248
At8 -0.03425 -0.02982 -0.01738
At9 0.06884 0.11051 0.05493
At10 0.00029 0.00006 -0.00072
At11 -0.00567 0.01179 -0.00320
At12 0.03174 -0.02676 0.01743
At13 0.00011 -0.00245 -0.00085
At14 0.00067 -0.00119 -0.00139
At15 -0.03174 0.02676 -0.01743
At16 -0.00067 0.00119 0.00139
At17 0.00567 -0.01179 0.00320
At18 -0.06884 -0.11051 -0.05493
At19 0.03425 0.02982 0.01738
At20 -0.00011 0.00245 0.00085
```

For the strain xx, ε∞ xx has the slope (4.782302 − 4.837837)/0.02 = -2.7768. The slope of the inverse is −ε∞⁻¹ (slope) ε∞⁻¹. Here and for the indices, ε∞ is the unstrained one of the permittivity's run, from a mesh of 4×3×2, whose xx, yy, zz, yz, xz and xy are 4.8092, 4.6824, 4.4663, -0.0006, 0.0081, 0.0007. With the light's pairs xx, yy, zz, yz, xz and xy as rows and the strains as columns, and averaged over the symmetry, p with the atoms held is:

```
 0.120   0.097   0.086   0.000  -0.001   0.000
 0.113   0.115   0.096   0.000  -0.017   0.000
 0.106   0.103   0.183   0.000  -0.011   0.000
 0.000   0.000   0.000  -0.005   0.000  -0.010
 0.009  -0.006  -0.005   0.000  -0.012   0.000
 0.000   0.000   0.000  -0.006   0.000   0.014
```

The strain's forces shift the atoms by the inverse of the force constants times those forces, and the Raman tensors turn the shifts into a further change of ε∞, 4π/V times their product. That adds:

```
 0.080   0.106   0.094   0.000   0.015   0.000
 0.082   0.142   0.103   0.000   0.005   0.000
 0.099   0.119   0.297  -0.001   0.008   0.000
 0.000   0.000   0.000   0.038   0.000   0.014
-0.017   0.013  -0.001   0.000   0.029   0.000
 0.000   0.000   0.000  -0.006   0.000   0.018
```

So the whole tensor is:

```
 0.200   0.202   0.180   0.000   0.014   0.000
 0.194   0.257   0.199   0.000  -0.012   0.000
 0.205   0.221   0.480  -0.001  -0.003   0.000
 0.000   0.000   0.000   0.034   0.000   0.004
-0.008   0.007  -0.006   0.000   0.017   0.000
 0.000   0.000   0.000  -0.012   0.000   0.032
```

The strain zz was repeated from a mesh of 5×4×2, which returned these values of ε∞ for its two senses:

```
4.790777 4.662198 4.430798 -0.000557 0.009048 0.000550
4.830173 4.704153 4.503892 -0.000628 0.007080 0.000585
```

Its largest entry is p₃₃ = 0.480. The tests of the frequencies move the ions' part by up to 0.0002, and an error of 0% in every Raman tensor, half of the largest change that the finer mesh made in a tensor's square, by up to 0.0002. That repeat moves its column by up to 0.0005. In quadrature, and rounded up, that is ±0.001. The cutoff and the size of the strains weren't tested.

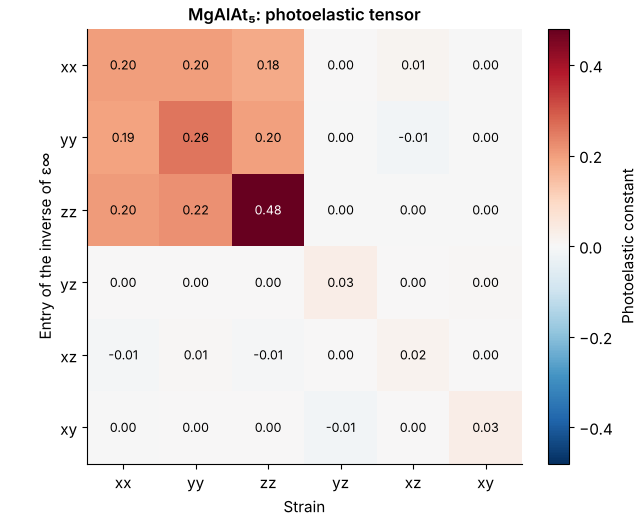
The photoelastic constants of polymorph S5 of MgAlAt5, with the atoms free: the change of each entry of the inverse of ε∞ for each strain.

The same stresses and forces give the elastic constants in GPa, with the atoms free:

```
33.8  10.6   4.9   0.0   0.2   0.0
10.6  28.3   5.4   0.0  -0.1   0.0
 4.9   5.4  21.3   0.0   0.0   0.0
 0.0   0.0   0.0   5.3   0.0   0.1
 0.2  -0.1   0.0   0.0   4.7   0.0
 0.0   0.0   0.0   0.1   0.0  11.3
```

Their inverse gives the strains for a pressure of 1 GPa as -1.7309, -2.1733, -3.7420, -0.0233, 0.0759, -0.0010%. Through p, ε∞ then changes by 0.33730, 0.35929 and 0.52516 along x, y and z, and over 2n that is 0.07691, 0.08302 and 0.12425 in the index for each GPa.

Sound bends light in proportion to n⁶p²/ρv³. The density ρ is 6379 kg/m³, and the speed v of a compression along each axis, taken as √(C/ρ) with that axis's own constant, is 2303, 2105 and 1827 m/s. With the light's polarisation as rows and the sound's direction as columns, the figures in 10⁻¹⁵ s³/kg are:

```
 56.86   76.51   92.79
 49.84  113.74  104.00
 48.02   73.29  527.84
```

That leaves out the coupling to shear waves along an axis of low symmetry.

The error bars are numerical, and rounded up. They leave out the functional's own error, which is usually the larger, and all effects of temperature.

```
Our DFT code, r²SCAN+rVV10, the stress and forces of a strained cell: 28 atoms (P-1 at rest), 5×4×2 k-points, 500 eV, 10 s (median of 12 runs) on one NVIDIA H100 GPU
Our DFT code, r²SCAN, ε∞ of a strained cell: 28 atoms (P-1 at rest), 4×3×2 k-points, 500 eV, 17.1 min (median of 12 runs) on one NVIDIA H100 GPU
Our DFT code, r²SCAN, ε∞ of a strained cell, from a finer mesh: 28 atoms (P-1 at rest), 5×4×2 k-points, 500 eV, 34.5 min (median of 2 runs) on one NVIDIA H100 GPU
```
